# The orderings of CeV3SbF20 on framework F1

The nominal charges in CeV3SbF20 are Ce +3, V +4, Sb +5 and F -1. This lists ways in which its elements can be arranged on one framework, each relaxed, atoms and cell together. These energies come from a learned interatomic potential, not from DFT, and are for static structures at zero pressure.

Framework F1 was taken from state S2. In its cell of 50 atoms, V and Sb share sites, which gives 28 arrangements. With the shared sites taken as alike it has space group P1, and 1 symmetry operations map the cell on itself. Symmetry leaves 28 distinct ones, and all were relaxed.

The mean cell, in Å and degrees: a 5.617, b 9.691, c 13.415, α 85.1, β 81.8, γ 78.9
Its other atoms, in fractional coordinates:
Ce 0.433 0.627 0.468
Ce 0.949 0.098 0.961
F 0.699 0.777 0.390
F 0.096 0.042 0.274
F 0.230 0.799 0.752
F 0.388 0.866 0.564
F 0.315 0.930 0.956
F 0.441 0.912 0.150
F 0.755 0.246 0.565
F 0.022 0.058 0.793
F 0.945 0.969 0.627
F 0.567 0.032 0.294
F 0.156 0.795 0.377
F 0.469 0.015 0.714
F 0.054 0.651 0.590
F 0.813 0.014 0.437
F 0.126 0.230 0.408
F 0.210 0.161 0.592
F 0.279 0.413 0.499
F 0.290 0.267 0.228
F 0.915 0.855 0.213
F 0.595 0.604 0.624
F 0.123 0.291 0.880
F 0.651 0.497 0.804
F 0.750 0.302 0.262
F 0.914 0.386 0.079
F 0.824 0.469 0.465
F 0.961 0.405 0.654
F 0.250 0.730 0.083
F 0.520 0.558 0.305
F 0.468 0.472 0.136
F 0.121 0.542 0.780
F 0.589 0.254 0.901
F 0.972 0.525 0.236
F 0.645 0.130 0.105
F 0.297 0.501 0.946
F 0.631 0.687 0.930
F 0.711 0.668 0.114
F 0.762 0.900 0.994
F 0.757 0.753 0.747
F 0.442 0.334 0.721
F 0.188 0.134 0.084
The shared sites:
1 0.369 0.101 0.191
2 0.881 0.911 0.334
3 0.022 0.307 0.521
4 0.851 0.591 0.700
5 0.369 0.396 0.843
6 0.514 0.789 0.031
7 0.218 0.961 0.677
8 0.734 0.467 0.191

Each line gives the elements on the shared sites in that order, the space group before relaxing if it isn't P1, the number of arrangements that symmetry makes the same as this one, the relaxed volume in Å³/atom, and the energy in meV per atom above the lowest state of CeV3SbF20 that the search found. 

V V Sb V V Sb V V, ×1, 14.20, +24.1
Sb V V V V Sb V V, ×1, 14.43, +43.9
V V V V Sb V V Sb, ×1, 14.07, +24.9
V Sb V V V V V Sb, ×1, 14.09, +24.5
V V Sb V V V Sb V, ×1, 14.01, +29.3
Sb V V V V V Sb V, ×1, 14.17, +24.7
Sb V V Sb V V V V, ×1, 14.27, +49.7
V V Sb Sb V V V V, ×1, 14.39, +53.0
V V V Sb Sb V V V, ×1, 14.20, +53.2
V Sb V Sb V V V V, ×1, 14.22, +50.7
V V V V Sb V Sb V, ×1, 14.04, +27.5
V Sb V V V Sb V V, ×1, 14.00, +43.6
V V V V Sb Sb V V, ×1, 14.13, +40.2
Sb V V V V V V Sb, ×1, 14.16, +26.9
V V Sb V V V V Sb, ×1, 14.20, +9.9
V Sb V V V V Sb V, ×1, 14.13, +26.2
V V V Sb V V V Sb, ×1, 14.14, +23.2
Sb Sb V V V V V V, ×1, 14.09, +76.7
V Sb Sb V V V V V, ×1, 14.29, +39.4
V V V V V V Sb Sb, ×1, 14.05, +2.2
V V Sb V Sb V V V, ×1, 14.39, +32.5
Sb V V V Sb V V V, ×1, 14.21, +50.0
V V V V V Sb V Sb, ×1, 14.04, +28.5
Sb V Sb V V V V V, ×1, 14.33, +40.2
V V V V V Sb Sb V, ×1, 14.26, +11.6
V Sb V V Sb V V V, ×1, 14.08, +48.8
V V V Sb V V Sb V, ×1, 14.23, +28.2
V V V Sb V Sb V V, ×1, 14.20, +38.9

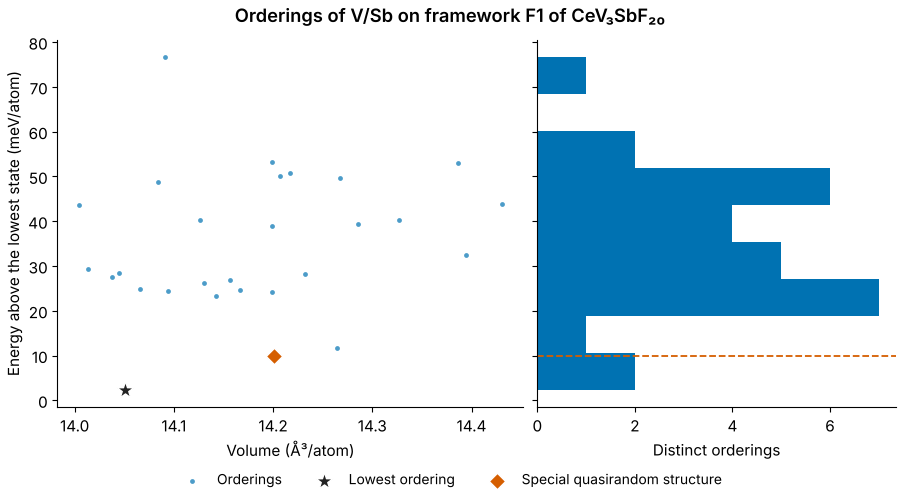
The 28 distinct orderings of V/Sb in the 50-atom cell of framework F1 lie from +2.2 to +76.7 meV/atom once relaxed. The special quasirandom structure lies at +9.9. The mean over all arrangements is +34.7.
